# The vibrations of KH2Pb2AuO4

The nominal charges in KH2Pb2AuO4 are K +1, H +1, Pb +2, Au +1 and O -2. These are the harmonic vibrations of its low states, in a learned interatomic potential.

## S1, at 0.0 meV/atom

Harmonic phonons, in a supercell of 80 atoms: the mean frequency is 15.87 THz and the highest 106.14 THz.
This small supercell only interpolates most wave vectors, so imaginary modes in it are weak evidence of instability. They came out at q = (0, 0.5, 0.5), 0.79i THz (its cell is too large to follow); q = (0, 0.5, 0), 0.46i THz (its cell is too large to follow).
On the mesh, 0.2% of the modes came out below 0.3i THz. Imaginary modes count as real in what follows.
The zero-point energy is 98.5 meV/atom. The vibrational free energy is 49.0 meV/atom at 300 K and -209.9 at 900 K, with entropies of 3.43 and 6.18 k per atom.

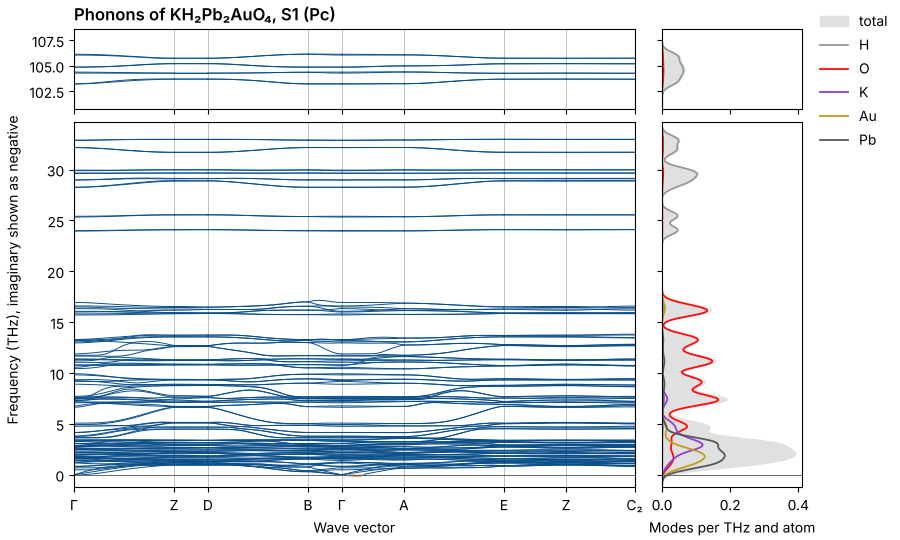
The phonon dispersion of S1, the lowest state, and its density of states by element, from finite displacements in a supercell of 640 atoms in the learned potential, with no splitting of longitudinal and transverse optical modes at Γ (the frequency axis is broken). No branch is imaginary by more than 0.1i THz. The search's smaller supercell had given 0.79i THz at q = (0, 0.5, 0.5), which this one doesn't bear out. The top tenth of the frequency range, which ends near 106.2 THz, is 94% H by kinetic energy, and the lowest 15% of the modes are 51% Pb and 32% Au.

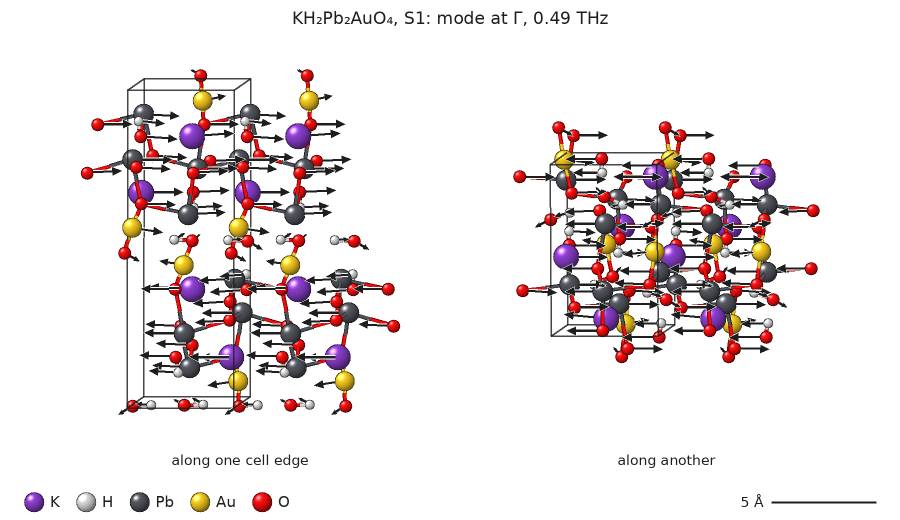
The lowest optical mode at Γ, in S1: 0.49 THz (16 cm⁻¹). By kinetic energy it is 69% Pb and 15% Au. The arrows give the atoms' displacements, much enlarged and seen along two edges of the cell. Those under 15% of the largest are left out.

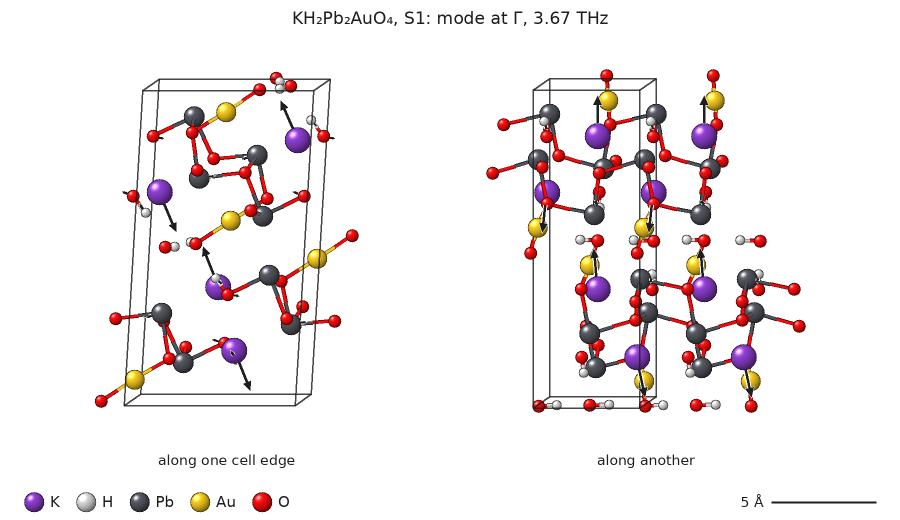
The mode at Γ in which K carries most of the motion, in S1: 3.67 THz (123 cm⁻¹). By kinetic energy it is 72% K and 23% Pb. The arrows give the atoms' displacements, much enlarged and seen along two edges of the cell. Those under 15% of the largest are left out.

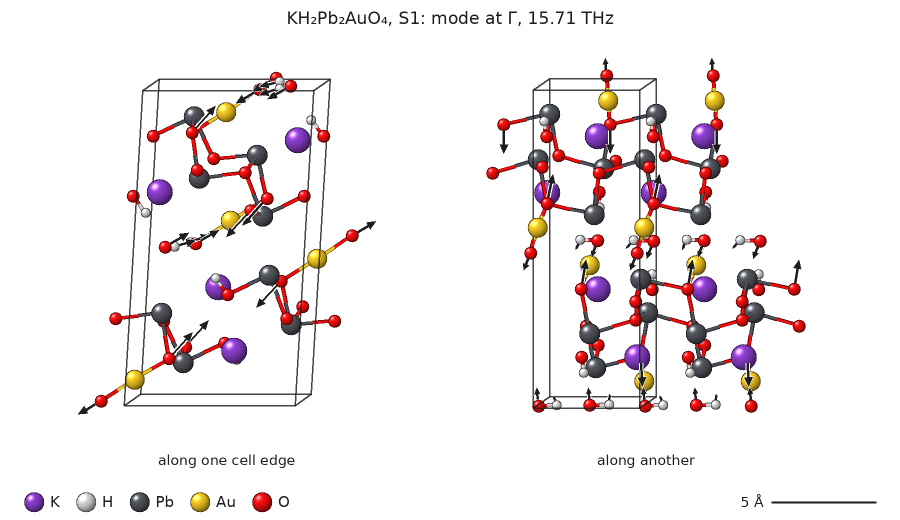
The mode at Γ in which O carries most of the motion, in S1: 15.71 THz (524 cm⁻¹). By kinetic energy it is 98% O. The arrows give the atoms' displacements, much enlarged and seen along two edges of the cell. Those under 15% of the largest are left out.

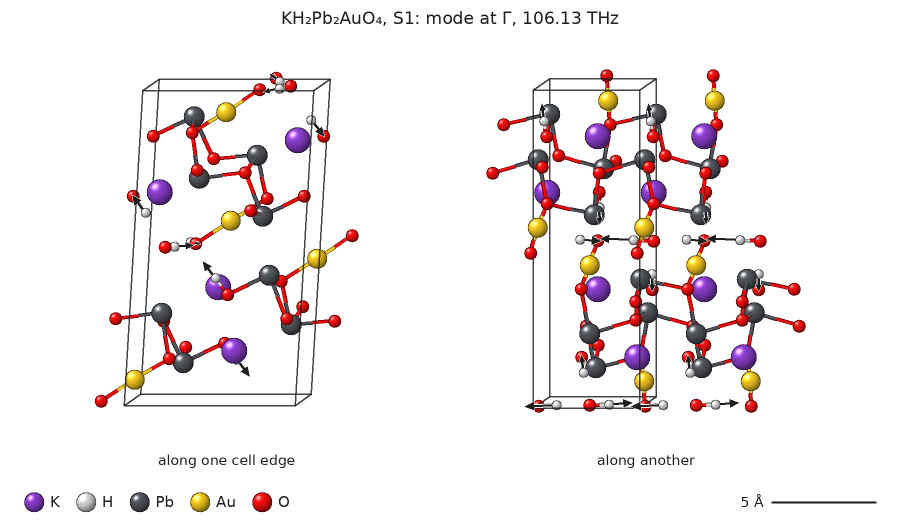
The highest mode at Γ, in S1: 106.13 THz (3540 cm⁻¹). By kinetic energy it is 94% H. The arrows give the atoms' displacements, much enlarged and seen along two edges of the cell. Those under 15% of the largest are left out.

## S2, at +0.1 meV/atom

Harmonic phonons, in a supercell of 40 atoms: the mean frequency is 15.84 THz and the highest 106.21 THz.
At Γ, in THz: 0.00 0.00 0.00 1.17 1.31 1.38 1.58 1.63 1.76 1.87 2.15 2.18 2.37 2.42 2.57 2.71 2.78 2.86 2.94 3.07 3.31 3.38 3.68 3.82 4.33 4.76 4.78 6.79 6.92 7.26 7.50 7.52 7.64 9.09 9.17 9.93 10.45 10.73 11.00 11.42 11.68 12.00 13.10 13.27 15.77 15.98 16.22 16.60 24.28 24.55 27.81 28.69 29.57 29.60 32.16 32.76 103.60 104.50 105.16 106.20
This small supercell only interpolates most wave vectors, so imaginary modes in it are weak evidence of instability. They came out at q = (0, 0.5, 0), 0.81i THz; q = (0, 0.333, 0), 0.71i THz; q = (0, 0, 0.5), 0.68i THz; q = (0, 0, 0.333), 0.61i THz.
On the mesh, 1.1% of the modes came out below 0.3i THz. Imaginary modes count as real in what follows.
The zero-point energy is 98.3 meV/atom. The vibrational free energy is 48.4 meV/atom at 300 K and -211.6 at 900 K, with entropies of 3.45 and 6.20 k per atom.

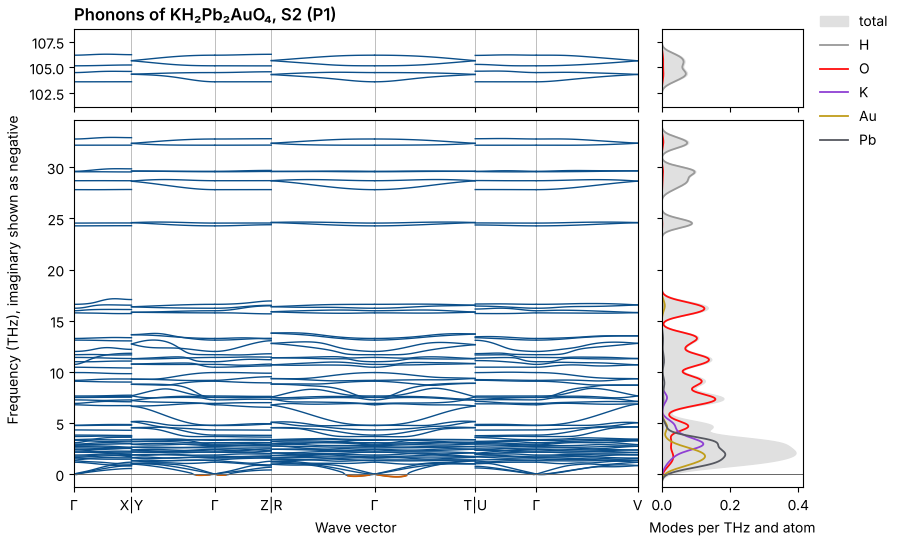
The phonon dispersion of S2, at +0.1 meV/atom, and its density of states by element, from finite displacements in a supercell of 640 atoms in the learned potential, with no splitting of longitudinal and transverse optical modes at Γ (the frequency axis is broken). A branch dips to 0.25i THz, but only where it is interpolated: at the wave vectors that the supercell holds, none is imaginary. The search's smaller supercell had given 0.81i THz at q = (0, 0.5, 0), which this one doesn't bear out. The top tenth of the frequency range, which ends near 106.3 THz, is 94% H by kinetic energy, and the lowest 15% of the modes are 51% Pb and 32% Au.

## S9, at +1.2 meV/atom

Harmonic phonons, in a supercell of 80 atoms: the mean frequency is 15.84 THz and the highest 105.84 THz.
This small supercell only interpolates most wave vectors, so imaginary modes in it are weak evidence of instability. They came out at q = (0, 0, 0.5), 0.45i THz (its cell is too large to follow); q = (0, 0.5, 0), 0.34i THz (its cell is too large to follow).
On the mesh, 0.6% of the modes came out below 0.3i THz. Imaginary modes count as real in what follows.
The zero-point energy is 98.3 meV/atom. The vibrational free energy is 48.0 meV/atom at 300 K and -212.8 at 900 K, with entropies of 3.46 and 6.22 k per atom.

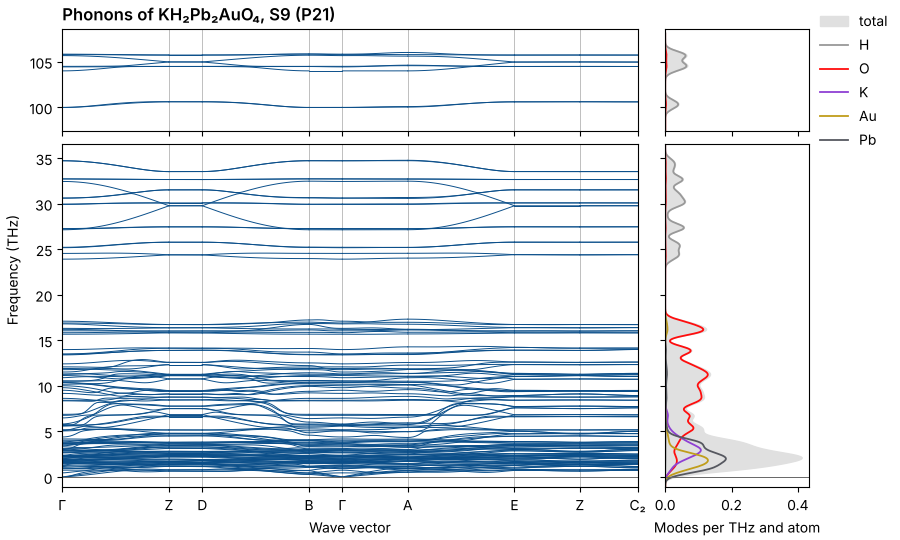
The phonon dispersion of S9, at +1.2 meV/atom, and its density of states by element, from finite displacements in a supercell of 640 atoms in the learned potential, with no splitting of longitudinal and transverse optical modes at Γ (the frequency axis is broken). No branch is imaginary by more than 0.1i THz. The search's smaller supercell had given 0.45i THz at q = (0, 0, 0.5), which this one doesn't bear out. The top tenth of the frequency range, which ends near 106.0 THz, is 94% H by kinetic energy, and the lowest 15% of the modes are 50% Pb and 31% Au.
